# Polymorphs under pressure: Na2Li3In2Cu3Ag2Sn4S2O12, polymorph F1

DFT here is VASP in r²SCAN+rVV10.

The nominal charges in Na2Li3In2Cu3Ag2Sn4S2O12 are Na +1, Li +1, In +1, Cu +1, Ag +1, Sn +4, S -2 and O -2.

## The polymorphs of Na2Li3In2Cu3Ag2Sn4S2O12 under pressure

Pressure favours the denser polymorph, since its free energy rises at a rate equal to its volume. All are counted from F1, which has the lowest free energy at 300 K among those calculated in DFT, though it need not have the lowest static energy. To first order, one that lies ΔF above it and differs in volume by ΔV overtakes it at P = −ΔF/ΔV, where one GPa times one Å³ is 6.2415 meV. The static energy ΔE gives a second estimate, without vibrations or the orderings' entropy.

No new runs are needed for this. A static energy is that of the polymorph's lowest state, as it was relaxed for the ranking in r²SCAN+rVV10, with no spin–orbit coupling, and a volume is the mean over its states by their shares at 300 K. The free energies are those of the polymorphs' ranking, which adds the learned potential's harmonic vibrations and the orderings' entropy to DFT's energies. A relaxation settles a volume only roughly, so a ΔV within a chosen 0.5%, here 0.07 Å³/atom, is taken to leave the crossing unresolved.

| polymorph | volume (Å³/atom) | ΔV (Å³/atom) | ΔF at 300 K (meV/atom) | static ΔE (meV/atom) | crossing at 300 K (GPa) | static crossing (GPa) |
| --- | --- | --- | --- | --- | --- | --- |
| F1 | 14.092 | 0.000 | 0.00 | 0.00 | — | — |
| S8 | 14.092 | 0.000 | +3.58 | +3.96 | unresolved | unresolved |
| S7 | 14.083 | -0.009 | +3.78 | +3.75 | unresolved | unresolved |
| S3 | 14.123 | +0.031 | +3.88 | +3.92 | unresolved | unresolved |
| S4 | 14.113 | +0.021 | +4.16 | +4.23 | unresolved | unresolved |
| S5 | 14.141 | +0.049 | +4.25 | +4.18 | unresolved | unresolved |
| S9 | 14.055 | -0.037 | +4.47 | +4.39 | unresolved | unresolved |
| S1 | 15.697 | +1.605 | +9.68 | +11.61 | none | none |
| S15 | 15.812 | +1.720 | +14.38 | +17.09 | none | none |

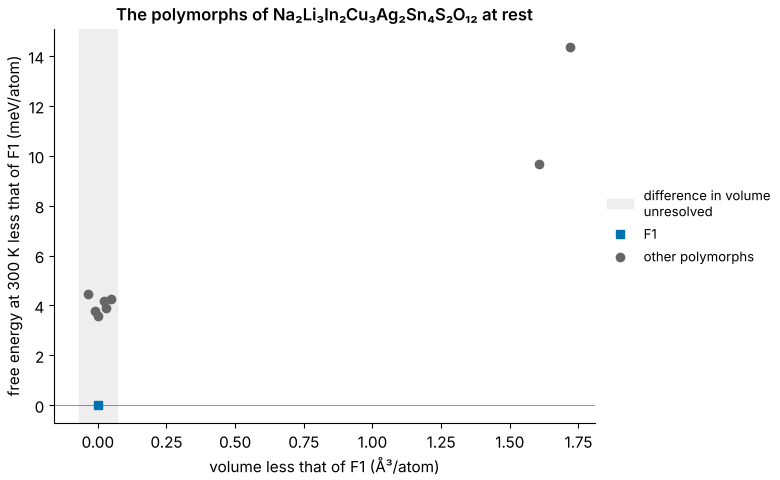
Each polymorph's free energy at 300 K against its static volume, both counted from those of F1. Pressure favours the points to the left.

First order neglects that two polymorphs may compress differently, so it holds only at a pressure that is small beside the bulk modulus. That of F1 is 76.5 GPa, and the order is followed to a fifth of it, 15.3 GPa. No polymorph that is more than 0.5% denser overtakes F1 at 300 K up to 15.3 GPa. Allowing for a volume that is up to 0.07 Å³/atom smaller than calculated, S8, S7, S4 and S9 might overtake F1 below 15.3 GPa.

### How far to trust it

The thermal terms are the learned potential's and harmonic, which is poor for a polymorph with soft modes, and nothing here measures their error. The volumes are static ones at rest, so thermal expansion is left out. Only polymorphs that were calculated in DFT are compared, so a denser one that is high at rest would be missed, and so would decomposition into other compounds.
